# The orderings of Na5Zn3CuSi3Se3Cl18 on framework F3

The nominal charges in Na5Zn3CuSi3Se3Cl18 are Na +1, Zn +2, Cu +1, Si +4, Se -2 and Cl -1. This lists ways in which its elements can be arranged on one framework, each relaxed, atoms and cell together. These energies come from a learned interatomic potential, not from DFT, and are for static structures at zero pressure.

Framework F3 was taken from state S3. In its cell of 33 atoms, Na and Cu share sites, which gives 6 arrangements. With the shared sites taken as alike it has space group P1, and 1 symmetry operations map the cell on itself. Symmetry leaves 6 distinct ones, and all were relaxed. In 2 the atoms left the framework as they relaxed.

The mean cell, in Å and degrees: a 6.538, b 11.672, c 11.754, α 93.9, β 97.6, γ 96.1
Its other atoms, in fractional coordinates:
Zn 0.247 0.696 0.524
Zn 0.912 0.028 0.848
Zn 0.682 0.152 0.377
Si 0.687 0.359 0.173
Si 0.395 0.506 0.735
Si 0.903 0.826 0.067
Se 0.000 0.010 0.056
Se 0.880 0.327 0.334
Se 0.409 0.695 0.721
Cl 0.350 0.471 0.896
Cl 0.707 0.530 0.155
Cl 0.776 0.283 0.029
Cl 0.376 0.302 0.163
Cl 0.042 0.710 0.976
Cl 0.592 0.781 0.027
Cl 0.981 0.793 0.238
Cl 0.342 0.884 0.484
Cl 0.358 0.586 0.384
Cl 0.885 0.664 0.503
Cl 0.534 0.018 0.228
Cl 0.419 0.201 0.472
Cl 0.895 0.039 0.475
Cl 0.130 0.186 0.828
Cl 0.020 0.888 0.733
Cl 0.568 0.024 0.806
Cl 0.665 0.442 0.705
Cl 0.166 0.412 0.622
The shared sites:
1 0.262 0.069 0.641
2 0.425 0.093 0.999
3 0.631 0.462 0.448
4 0.174 0.032 0.321
5 0.657 0.829 0.378
6 0.790 0.723 0.689

Each line gives the elements on the shared sites in that order, the space group before relaxing if it isn't P1, the number of arrangements that symmetry makes the same as this one, the relaxed volume in Å³/atom, and the energy in meV per atom above the lowest state of Na5Zn3CuSi3Se3Cl18 that the search found. 

Na Cu Na Na Na Na, ×1, 26.39, +10.7
Na Na Na Na Cu Na, ×1, 27.38, +16.1, left the framework
Na Na Na Cu Na Na, ×1, 26.43, +13.9
Na Na Na Na Na Cu, ×1, 26.50, +3.6
Na Na Cu Na Na Na, ×1, 26.98, +10.5
Cu Na Na Na Na Na, ×1, 26.54, +21.4, left the framework

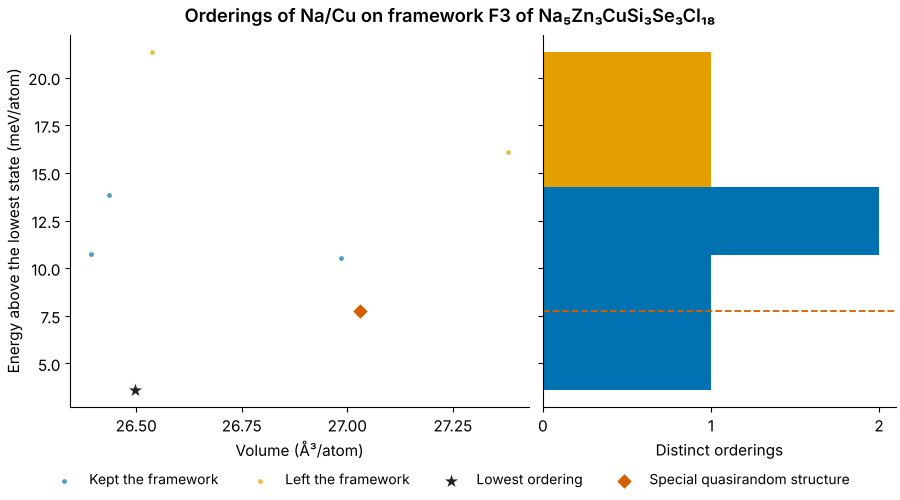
The 6 distinct orderings of Na/Cu in the 33-atom cell of framework F3 lie from +3.6 to +21.4 meV/atom once relaxed. The special quasirandom structure lies at +7.7. The mean over all arrangements is +12.7. In 2 the atoms left the framework.
